# Piezoelectricity, polarisation and second harmonics: AlAsXeO5, polymorph S16

The nominal charges in AlAsXeO5 are Al +3, As +5, Xe +2 and O -2.

## Strained cells

The point group 3m has no inversion centre, so a strain can polarise the crystal. The relaxed cell was strained in each of the six ways, in both senses, with the atoms held at their fractional places. Each cell gave its polarisation as a Berry phase, its stress and its forces, in r²SCAN+rVV10 in our DFT code, on a mesh of 6×6×1 k-points. Shears are engineering strains, and a positive stress is a tension. The phases are along the cell's three vectors, in cycles, and only their changes mean anything. For each cell our DFT code printed the axis, the mesh, and the electronic, ionic and total phases, and returned the stress in GPa, as xx, yy, zz, yz, xz and xy, and the forces in eV/Å:

```
strain xx +1%
b1 6×6×1 -0.66667215 86.66666667 85.99999452
b2 6×6×1 0.66665570 89.33333334 89.99998903
b3 6×6×1 0.81596109 118.18403171 118.99999280
stress 1.7765 0.5225 0.2324 -0.0755 0.0000 0.0000
O1 0.00000 0.00348 -0.00476
O2 0.00000 -0.00100 0.00854
O3 0.00000 -0.00348 0.00468
O4 0.00000 -0.00632 0.01249
O5 -0.16028 0.07396 -0.16215
O6 0.16028 0.07396 -0.16215
O7 0.00000 0.00766 -0.01206
O8 0.16128 -0.07462 0.16256
O9 -0.16128 -0.07462 0.16256
O10 0.00000 0.00099 -0.00858
O11 0.00000 0.00346 -0.00484
O12 0.00000 -0.00100 0.00834
O13 0.00000 -0.00345 0.00527
O14 0.00000 -0.00627 0.01303
O15 -0.16026 0.07404 -0.16208
O16 0.16026 0.07404 -0.16208
O17 0.00000 0.00697 -0.01282
O18 0.16083 -0.07437 0.16229
O19 -0.16083 -0.07437 0.16229
O20 0.00000 0.00100 -0.00835
Al1 0.00000 -0.20397 -0.10034
Al2 0.00000 0.20398 0.09946
Al3 0.00000 -0.20414 -0.09980
Al4 0.00000 0.20413 0.09981
As1 0.00000 0.34313 -0.19525
As2 0.00000 -0.34319 0.19445
As3 0.00000 0.34348 -0.19487
As4 0.00000 -0.34351 0.19400
Xe1 0.00000 0.00459 -0.00009
Xe2 0.00000 -0.00256 -0.00209
Xe3 0.00000 -0.00201 0.00226
Xe4 0.00000 0.00000 -0.00001

strain xx -1%
b1 6×6×1 -0.66666102 86.66666667 86.00000565
b2 6×6×1 0.66667797 89.33333334 90.00001130
b3 6×6×1 0.81596426 118.18403171 118.99999597
stress -1.8887 -0.5712 -0.2513 0.0836 0.0000 0.0000
O1 0.00000 -0.00405 0.00652
O2 0.00000 0.00107 -0.01231
O3 0.00000 0.00405 -0.00664
O4 0.00000 0.00803 -0.01287
O5 0.17200 -0.08029 0.17655
O6 -0.17200 -0.08029 0.17655
O7 0.00000 -0.00675 0.01328
O8 -0.17073 0.07964 -0.17612
O9 0.17073 0.07964 -0.17612
O10 0.00000 -0.00107 0.01227
O11 0.00000 -0.00402 0.00647
O12 0.00000 0.00107 -0.01259
O13 0.00000 0.00402 -0.00609
O14 0.00000 0.00802 -0.01335
O15 0.17202 -0.08040 0.17658
O16 -0.17202 -0.08040 0.17658
O17 0.00000 -0.00733 0.01354
O18 -0.17138 0.08002 -0.17638
O19 0.17138 0.08002 -0.17638
O20 0.00000 -0.00107 0.01257
Al1 0.00000 0.22089 0.11161
Al2 0.00000 -0.22090 -0.11231
Al3 0.00000 0.22106 0.11228
Al4 0.00000 -0.22104 -0.11222
As1 0.00000 -0.37049 0.21024
As2 0.00000 0.37056 -0.21126
As3 0.00000 -0.37084 0.21068
As4 0.00000 0.37087 -0.21152
Xe1 0.00000 -0.00491 -0.00001
Xe2 0.00000 0.00272 0.00260
Xe3 0.00000 0.00217 -0.00243
Xe4 0.00000 0.00000 0.00000

strain yy +1%
b1 6×6×1 -0.66666105 86.66666667 86.00000562
b2 6×6×1 0.66667790 89.33333334 90.00001124
b3 6×6×1 0.81596109 118.18403171 118.99999280
stress 0.5323 1.7668 0.2325 0.0740 0.0000 0.0000
O1 0.00000 -0.00359 -0.00476
O2 0.00000 0.00096 0.00852
O3 0.00000 0.00358 0.00468
O4 0.00000 -0.23030 -0.21661
O5 -0.04724 0.04582 -0.04765
O6 0.04724 0.04582 -0.04765
O7 0.00000 0.23146 0.21701
O8 0.04839 -0.04641 0.04807
O9 -0.04839 -0.04641 0.04807
O10 0.00000 -0.00096 -0.00856
O11 0.00000 -0.00356 -0.00484
O12 0.00000 0.00097 0.00832
O13 0.00000 0.00356 0.00528
O14 0.00000 -0.23036 -0.21671
O15 -0.04726 0.04574 -0.04726
O16 0.04726 0.04574 -0.04726
O17 0.00000 0.23099 0.21691
O18 0.04784 -0.04608 0.04747
O19 -0.04784 -0.04608 0.04747
O20 0.00000 -0.00097 -0.00833
Al1 0.00000 0.19932 -0.10038
Al2 0.00000 -0.19933 0.09950
Al3 0.00000 0.19949 -0.09984
Al4 0.00000 -0.19948 0.09985
As1 0.00000 -0.33553 -0.19530
As2 0.00000 0.33559 0.19450
As3 0.00000 -0.33588 -0.19493
As4 0.00000 0.33591 0.19406
Xe1 0.00000 -0.00452 -0.00009
Xe2 0.00000 0.00252 -0.00209
Xe3 0.00000 0.00198 0.00226
Xe4 0.00000 0.00000 -0.00001

strain yy -1%
b1 6×6×1 -0.66667217 86.66666667 85.99999450
b2 6×6×1 0.66665566 89.33333334 89.99998899
b3 6×6×1 0.81596426 118.18403171 118.99999597
stress -0.5607 -1.8994 -0.2513 -0.0851 0.0000 0.0000
O1 0.00000 0.00396 0.00652
O2 0.00000 -0.00110 -0.01230
O3 0.00000 -0.00395 -0.00664
O4 0.00000 0.25163 0.24386
O5 0.05006 -0.04798 0.04824
O6 -0.05006 -0.04798 0.04824
O7 0.00000 -0.25015 -0.24343
O8 -0.04895 0.04725 -0.04783
O9 0.04895 0.04725 -0.04783
O10 0.00000 0.00110 0.01227
O11 0.00000 0.00393 0.00647
O12 0.00000 -0.00111 -0.01258
O13 0.00000 -0.00393 -0.00609
O14 0.00000 0.25172 0.24406
O15 0.05012 -0.04791 0.04793
O16 -0.05012 -0.04791 0.04793
O17 0.00000 -0.25095 -0.24386
O18 -0.04950 0.04756 -0.04774
O19 0.04950 0.04756 -0.04774
O20 0.00000 0.00111 0.01256
Al1 0.00000 -0.22580 0.11166
Al2 0.00000 0.22581 -0.11236
Al3 0.00000 -0.22597 0.11233
Al4 0.00000 0.22595 -0.11227
As1 0.00000 0.37854 0.21032
As2 0.00000 -0.37861 -0.21134
As3 0.00000 0.37888 0.21076
As4 0.00000 -0.37892 -0.21160
Xe1 0.00000 0.00499 -0.00001
Xe2 0.00000 -0.00277 0.00260
Xe3 0.00000 -0.00220 -0.00242
Xe4 0.00000 0.00000 0.00000

strain zz +1%
b1 6×6×1 -0.66666667 86.66666667 86.00000000
b2 6×6×1 0.66666667 89.33333333 90.00000000
b3 6×6×1 0.81596234 118.18403171 118.99999404
stress 0.2341 0.2341 2.4015 0.0000 0.0000 0.0000
O1 0.00000 0.00000 -0.25381
O2 0.00000 0.00000 -0.89067
O3 0.00000 0.00000 0.25381
O4 0.00000 -0.02154 -0.07635
O5 -0.01866 0.01077 -0.07635
O6 0.01866 0.01077 -0.07635
O7 0.00000 0.02292 0.07676
O8 0.01985 -0.01146 0.07676
O9 -0.01985 -0.01146 0.07676
O10 0.00000 0.00000 0.89074
O11 0.00000 0.00000 -0.25389
O12 0.00000 0.00000 -0.89082
O13 0.00000 0.00000 0.25426
O14 0.00000 -0.02159 -0.07621
O15 -0.01869 0.01079 -0.07621
O16 0.01869 0.01079 -0.07621
O17 0.00000 0.02228 0.07642
O18 0.01929 -0.01114 0.07642
O19 -0.01929 -0.01114 0.07642
O20 0.00000 0.00000 0.89073
Al1 0.00000 0.00000 0.30990
Al2 0.00000 0.00000 -0.31062
Al3 0.00000 0.00000 0.31037
Al4 0.00000 0.00000 -0.31028
As1 0.00000 0.00000 0.50095
As2 0.00000 0.00000 -0.50187
As3 0.00000 0.00000 0.50129
As4 0.00000 0.00000 -0.50214
Xe1 0.00000 0.00000 -0.00002
Xe2 0.00000 0.00000 -0.00548
Xe3 0.00000 0.00000 0.00572
Xe4 0.00000 0.00000 -0.00004

strain zz -1%
b1 6×6×1 -0.66666667 86.66666667 86.00000000
b2 6×6×1 0.66666667 89.33333333 90.00000000
b3 6×6×1 0.81596156 118.18403171 118.99999327
stress -0.2494 -0.2494 -2.6094 0.0000 0.0000 0.0000
O1 0.00000 0.00000 0.28067
O2 0.00000 0.00000 0.96218
O3 0.00000 0.00000 -0.28079
O4 0.00000 0.02392 0.07718
O5 0.02072 -0.01196 0.07718
O6 -0.02072 -0.01196 0.07718
O7 0.00000 -0.02269 -0.07676
O8 -0.01965 0.01134 -0.07676
O9 0.01965 0.01134 -0.07676
O10 0.00000 0.00000 -0.96208
O11 0.00000 0.00000 0.28068
O12 0.00000 0.00000 0.96193
O13 0.00000 0.00000 -0.28015
O14 0.00000 0.02401 0.07714
O15 0.02080 -0.01201 0.07714
O16 -0.02080 -0.01201 0.07714
O17 0.00000 -0.02331 -0.07693
O18 -0.02019 0.01166 -0.07693
O19 0.02019 0.01166 -0.07693
O20 0.00000 0.00000 -0.96181
Al1 0.00000 0.00000 -0.34629
Al2 0.00000 0.00000 0.34555
Al3 0.00000 0.00000 -0.34551
Al4 0.00000 0.00000 0.34561
As1 0.00000 0.00000 -0.56406
As2 0.00000 0.00000 0.56319
As3 0.00000 0.00000 -0.56364
As4 0.00000 0.00000 0.56277
Xe1 0.00000 0.00000 -0.00008
Xe2 0.00000 0.00000 0.00644
Xe3 0.00000 0.00000 -0.00613
Xe4 0.00000 0.00000 0.00009

strain yz +2%
b1 6×6×1 -0.66666570 86.66666667 86.00000097
b2 6×6×1 0.66666861 89.33333334 90.00000194
b3 6×6×1 0.81596253 118.18403171 118.99999424
stress -0.1713 0.1349 -0.0014 0.7726 0.0000 0.0000
O1 0.00000 -0.03110 0.00038
O2 0.00000 -0.00219 -0.00467
O3 0.00000 0.03109 -0.00048
O4 0.00000 -0.52666 -0.07207
O5 0.23794 -0.12242 0.04054
O6 -0.23794 -0.12242 0.04054
O7 0.00000 0.52792 0.07253
O8 -0.23678 0.12176 -0.04014
O9 0.23678 0.12176 -0.04014
O10 0.00000 0.00220 0.00464
O11 0.00000 -0.03104 0.00032
O12 0.00000 -0.00208 -0.00488
O13 0.00000 0.03105 0.00009
O14 0.00000 -0.52681 -0.07200
O15 0.23835 -0.12192 0.04055
O16 -0.23835 -0.12192 0.04055
O17 0.00000 0.52750 0.07219
O18 -0.23774 0.12157 -0.04035
O19 0.23774 0.12157 -0.04035
O20 0.00000 0.00208 0.00487
Al1 0.00000 -0.20989 0.00345
Al2 0.00000 0.20979 -0.00423
Al3 0.00000 -0.20985 0.00404
Al4 0.00000 0.20984 -0.00400
As1 0.00000 -0.40005 0.00302
As2 0.00000 0.40027 -0.00394
As3 0.00000 -0.40019 0.00342
As4 0.00000 0.40021 -0.00428
Xe1 0.00000 0.00071 -0.00007
Xe2 0.00000 -0.00553 0.00063
Xe3 0.00000 0.00476 -0.00042
Xe4 0.00000 0.00000 0.00000

strain yz -2%
b1 6×6×1 -0.66666826 86.66666667 85.99999841
b2 6×6×1 0.66666349 89.33333334 89.99999682
b3 6×6×1 0.81596255 118.18403171 118.99999425
stress 0.1463 -0.1828 -0.0015 -0.7747 0.0000 0.0000
O1 0.00000 0.03568 0.00059
O2 0.00000 0.00203 -0.00466
O3 0.00000 -0.03567 -0.00069
O4 0.00000 0.53675 0.08528
O5 -0.23498 0.12147 -0.03813
O6 0.23498 0.12147 -0.03813
O7 0.00000 -0.53538 -0.08490
O8 0.23607 -0.12214 0.03857
O9 -0.23607 -0.12214 0.03857
O10 0.00000 -0.00203 0.00464
O11 0.00000 0.03562 0.00053
O12 0.00000 0.00192 -0.00488
O13 0.00000 -0.03563 -0.00012
O14 0.00000 0.53694 0.08531
O15 -0.23535 0.12096 -0.03810
O16 0.23535 0.12096 -0.03810
O17 0.00000 -0.53624 -0.08511
O18 0.23595 -0.12131 0.03830
O19 -0.23595 -0.12131 0.03830
O20 0.00000 -0.00192 0.00487
Al1 0.00000 0.20036 0.00347
Al2 0.00000 -0.20026 -0.00425
Al3 0.00000 0.20031 0.00406
Al4 0.00000 -0.20030 -0.00402
As1 0.00000 0.41683 0.00295
As2 0.00000 -0.41705 -0.00387
As3 0.00000 0.41700 0.00335
As4 0.00000 -0.41701 -0.00421
Xe1 0.00000 0.00083 -0.00001
Xe2 0.00000 0.00468 0.00060
Xe3 0.00000 -0.00544 -0.00045
Xe4 0.00000 0.00000 0.00000

strain xz +2%
b1 6×6×1 -0.66666414 86.66666666 86.00000252
b2 6×6×1 0.66666728 89.33333334 90.00000061
b3 6×6×1 0.81596254 118.18403171 118.99999424
stress -0.0240 -0.0124 -0.0014 0.0010 0.7736 -0.1588
O1 -0.03339 -0.00227 0.00048
O2 -0.00211 0.00008 -0.00464
O3 0.03338 0.00227 -0.00058
O4 0.01454 0.00039 -0.00062
O5 -0.39190 0.23433 -0.06332
O6 -0.39824 -0.23875 0.07295
O7 -0.01452 0.00091 0.00104
O8 0.39300 -0.23495 0.06378
O9 0.39706 0.23807 -0.07257
O10 0.00211 -0.00008 0.00462
O11 -0.03333 -0.00227 0.00042
O12 -0.00200 0.00008 -0.00486
O13 0.03333 0.00227 -0.00001
O14 0.01528 0.00041 -0.00061
O15 -0.39183 0.23471 -0.06326
O16 -0.39820 -0.23916 0.07298
O17 -0.01527 0.00029 0.00081
O18 0.39242 -0.23505 0.06346
O19 0.39759 0.23880 -0.07277
O20 0.00200 -0.00008 0.00485
Al1 -0.20512 0.00485 0.00346
Al2 0.20502 -0.00485 -0.00424
Al3 -0.20507 0.00486 0.00405
Al4 0.20506 -0.00486 -0.00401
As1 -0.40844 -0.00838 0.00300
As2 0.40866 0.00838 -0.00391
As3 -0.40859 -0.00839 0.00339
As4 0.40861 0.00839 -0.00425
Xe1 -0.00006 -0.00077 -0.00004
Xe2 -0.00510 0.00042 0.00062
Xe3 0.00510 0.00034 -0.00044
Xe4 0.00000 0.00000 0.00000

strain xz -2%
b1 6×6×1 -0.66666858 86.66666666 85.99999809
b2 6×6×1 0.66666728 89.33333334 90.00000061
b3 6×6×1 0.81596254 118.18403171 118.99999424
stress -0.0240 -0.0124 -0.0014 0.0010 -0.7736 0.1588
O1 0.03339 -0.00227 0.00048
O2 0.00211 0.00008 -0.00464
O3 -0.03338 0.00227 -0.00058
O4 -0.01454 0.00039 -0.00062
O5 0.39824 -0.23875 0.07295
O6 0.39190 0.23433 -0.06332
O7 0.01452 0.00091 0.00104
O8 -0.39706 0.23807 -0.07257
O9 -0.39300 -0.23495 0.06378
O10 -0.00211 -0.00008 0.00462
O11 0.03333 -0.00227 0.00042
O12 0.00200 0.00008 -0.00486
O13 -0.03333 0.00227 -0.00001
O14 -0.01528 0.00041 -0.00061
O15 0.39820 -0.23916 0.07298
O16 0.39183 0.23471 -0.06326
O17 0.01527 0.00029 0.00081
O18 -0.39759 0.23880 -0.07277
O19 -0.39242 -0.23505 0.06346
O20 -0.00200 -0.00008 0.00485
Al1 0.20512 0.00485 0.00346
Al2 -0.20502 -0.00485 -0.00424
Al3 0.20507 0.00486 0.00405
Al4 -0.20506 -0.00486 -0.00401
As1 0.40844 -0.00838 0.00300
As2 -0.40865 0.00838 -0.00391
As3 0.40859 -0.00839 0.00339
As4 -0.40861 0.00839 -0.00425
Xe1 0.00006 -0.00077 -0.00004
Xe2 0.00510 0.00042 0.00062
Xe3 -0.00510 0.00034 -0.00044
Xe4 0.00000 0.00000 0.00000

strain xy +2%
b1 6×6×1 -0.66668622 86.66666666 85.99998044
b2 6×6×1 0.66666609 89.33333334 89.99999943
b3 6×6×1 0.81596278 118.18403171 118.99999448
stress -0.0550 -0.0141 -0.0099 0.0030 -0.1589 1.2858
O1 0.00753 0.00025 0.00104
O2 -0.00207 0.00007 -0.00135
O3 -0.00752 -0.00025 -0.00115
O4 -0.03763 0.00153 -0.00190
O5 0.17246 -0.12117 0.22033
O6 0.15929 0.11375 -0.20019
O7 0.03746 -0.00022 0.00231
O8 -0.17123 0.12036 -0.21988
O9 -0.16033 -0.11424 0.20058
O10 0.00207 -0.00007 0.00131
O11 0.00747 0.00025 0.00098
O12 -0.00208 0.00007 -0.00159
O13 -0.00747 -0.00025 -0.00057
O14 -0.03743 0.00156 -0.00184
O15 0.17261 -0.12114 0.22094
O16 0.15940 0.11370 -0.20072
O17 0.03744 -0.00086 0.00204
O18 -0.17195 0.12077 -0.22073
O19 -0.15996 -0.11402 0.20091
O20 0.00208 -0.00007 0.00158
Al1 -0.42487 0.00976 0.00721
Al2 0.42488 -0.00976 -0.00799
Al3 -0.42521 0.00976 0.00782
Al4 0.42518 -0.00976 -0.00779
As1 0.71362 -0.01561 0.01011
As2 -0.71374 0.01562 -0.01102
As3 0.71430 -0.01561 0.01053
As4 -0.71438 0.01561 -0.01139
Xe1 0.00951 -0.00016 -0.00005
Xe2 -0.00528 0.00010 0.00033
Xe3 -0.00417 0.00006 -0.00016
Xe4 0.00000 0.00000 0.00000

strain xy -2%
b1 6×6×1 -0.66664768 86.66666666 86.00001898
b2 6×6×1 0.66666609 89.33333334 89.99999943
b3 6×6×1 0.81596278 118.18403171 118.99999448
stress -0.0550 -0.0141 -0.0099 0.0030 0.1589 -1.2858
O1 -0.00753 0.00025 0.00104
O2 0.00207 0.00007 -0.00135
O3 0.00752 -0.00025 -0.00115
O4 0.03763 0.00153 -0.00190
O5 -0.15929 0.11375 -0.20019
O6 -0.17246 -0.12117 0.22033
O7 -0.03746 -0.00022 0.00231
O8 0.16033 -0.11424 0.20058
O9 0.17123 0.12036 -0.21988
O10 -0.00207 -0.00007 0.00131
O11 -0.00747 0.00025 0.00098
O12 0.00208 0.00007 -0.00159
O13 0.00747 -0.00025 -0.00057
O14 0.03743 0.00156 -0.00184
O15 -0.15940 0.11370 -0.20072
O16 -0.17261 -0.12114 0.22094
O17 -0.03744 -0.00086 0.00204
O18 0.15996 -0.11402 0.20091
O19 0.17195 0.12077 -0.22073
O20 -0.00208 -0.00007 0.00158
Al1 0.42487 0.00976 0.00721
Al2 -0.42488 -0.00976 -0.00799
Al3 0.42521 0.00976 0.00782
Al4 -0.42518 -0.00976 -0.00779
As1 -0.71362 -0.01561 0.01011
As2 0.71374 0.01562 -0.01102
As3 -0.71430 -0.01561 0.01053
As4 0.71438 0.01561 -0.01139
Xe1 -0.00951 -0.00016 -0.00005
Xe2 0.00528 0.00010 0.00033
Xe3 0.00417 0.00006 -0.00016
Xe4 0.00000 0.00000 0.00000
```

A change of one cycle is a polarisation of one electron's charge times that vector over the volume. For the strain xx the phases change by -0.00001, -0.00002, 0.00000 over 2%. Multiplying by the unstrained vectors, dividing by 664.94 Å³ and by the strain, and taking 1 e/Å² as 16.022 C/m² gives 0.000, 0.000, 0.000 C/m² along x, y and z. Here and below a 3×6 matrix has the polarisation along x, y and z as rows and the strains xx, yy, zz, yz, xz and xy as columns. With the atoms held, and averaged over the symmetry, the piezoelectric tensor e in C/m² is:

```
0.000  0.000  0.000  0.000  0.000  0.000
0.000  0.000  0.000  0.000  0.000  0.000
0.000  0.000  0.000  0.000  0.000  0.000
```

Real atoms don't stay put. The strain's forces on them, Λ, shift them by Φ⁻¹Λ, where Φ is the force constants, and the Born charges turn those shifts into a polarisation. The shifts, in Å for a strain of 1, are the following for one atom of each site, along x, y and z:

| Site | xx | yy | zz | yz | xz | xy |
| --- | --- | --- | --- | --- | --- | --- |
| O1 | 0.00 0.98 1.10 | 0.00 -0.98 1.10 | 0.00 0.00 2.03 | 0.00 1.62 0.00 | 1.62 0.00 0.00 | 0.98 0.00 0.00 |
| O2 | 0.00 -0.93 -0.78 | 0.00 0.93 -0.78 | 0.00 0.00 -2.59 | 0.00 -2.25 0.00 | -2.25 0.00 0.00 | -0.93 0.00 0.00 |
| O3 | 0.00 -1.10 -1.10 | 0.00 1.09 -1.10 | 0.00 0.00 -2.04 | 0.00 -1.62 0.00 | -1.62 0.00 0.00 | -1.10 0.00 0.00 |
| O4 | 0.00 -0.77 -1.36 | 0.00 0.26 -1.95 | 0.00 0.00 -4.26 | 0.00 -3.73 0.01 | -3.63 0.00 0.00 | -1.20 0.00 0.00 |
| O7 | 0.00 0.66 1.36 | 0.00 -0.14 1.95 | 0.00 0.00 4.25 | 0.00 3.73 -0.01 | 3.64 0.00 0.00 | 1.09 0.00 0.00 |
| O10 | 0.00 0.82 0.79 | 0.00 -0.82 0.79 | 0.00 0.00 2.61 | 0.00 2.25 0.00 | 2.25 0.00 0.00 | 0.82 0.00 0.00 |
| O11 | 0.00 0.18 -0.47 | 0.00 -0.17 -0.47 | 0.00 0.00 -1.98 | 0.00 -1.66 0.00 | -1.66 0.00 0.00 | 0.18 0.00 0.00 |
| O12 | 0.00 -0.13 0.79 | 0.00 0.13 0.79 | 0.00 0.00 1.40 | 0.00 1.04 0.00 | 1.04 0.00 0.00 | -0.13 0.00 0.00 |
| O13 | 0.00 -0.30 0.47 | 0.00 0.29 0.47 | 0.00 0.00 1.97 | 0.00 1.66 0.00 | 1.66 0.00 0.00 | -0.29 0.00 0.00 |
| O14 | 0.00 0.03 0.21 | 0.00 -0.54 -0.38 | 0.00 0.00 -0.25 | 0.00 -0.45 0.00 | -0.35 0.00 0.00 | -0.40 0.00 0.00 |
| O17 | 0.00 -0.14 -0.22 | 0.00 0.66 0.38 | 0.00 0.00 0.24 | 0.00 0.45 -0.01 | 0.35 0.00 0.00 | 0.28 0.00 0.00 |
| O20 | 0.00 0.01 -0.78 | 0.00 -0.01 -0.78 | 0.00 0.00 -1.38 | 0.00 -1.04 0.00 | -1.04 0.00 0.00 | 0.01 0.00 0.00 |
| Al1 | 0.00 -0.17 0.41 | 0.00 0.17 0.41 | 0.00 0.00 3.68 | 0.00 3.14 0.00 | 3.14 0.00 0.00 | -0.17 0.00 0.00 |
| Al2 | 0.00 0.06 -0.41 | 0.00 -0.06 -0.41 | 0.00 0.00 -3.70 | 0.00 -3.14 0.00 | -3.14 0.00 0.00 | 0.06 0.00 0.00 |
| Al3 | 0.00 -0.98 -1.16 | 0.00 0.98 -1.16 | 0.00 0.00 -0.33 | 0.00 -0.14 0.00 | -0.14 0.00 0.00 | -0.98 0.00 0.00 |
| Al4 | 0.00 0.86 1.16 | 0.00 -0.86 1.16 | 0.00 0.00 0.32 | 0.00 0.14 0.00 | 0.14 0.00 0.00 | 0.86 0.00 0.00 |
| As1 | 0.00 0.98 1.16 | 0.00 -0.98 1.16 | 0.00 0.00 3.69 | 0.00 3.15 0.00 | 3.15 0.00 0.00 | 0.98 0.00 0.00 |
| As2 | 0.00 -1.09 -1.16 | 0.00 1.09 -1.16 | 0.00 0.00 -3.70 | 0.00 -3.15 0.00 | -3.15 0.00 0.00 | -1.09 0.00 0.00 |
| As3 | 0.00 0.17 -0.41 | 0.00 -0.17 -0.41 | 0.00 0.00 -0.33 | 0.00 -0.13 0.00 | -0.13 0.00 0.00 | 0.17 0.00 0.00 |
| As4 | 0.00 -0.29 0.41 | 0.00 0.29 0.41 | 0.00 0.00 0.31 | 0.00 0.13 0.00 | 0.13 0.00 0.00 | -0.29 0.00 0.00 |
| Xe1 | 0.00 1.79 -0.01 | 0.00 -1.79 -0.01 | 0.00 0.00 0.05 | 0.00 -0.03 0.00 | -0.03 0.00 0.00 | 1.79 0.00 0.00 |
| Xe2 | 0.00 -0.79 -1.39 | 0.00 0.79 -1.39 | 0.00 0.00 -3.75 | 0.00 -3.04 0.00 | -3.04 0.00 0.00 | -0.79 0.00 0.00 |
| Xe3 | 0.00 0.68 1.39 | 0.00 -0.68 1.39 | 0.00 0.00 3.82 | 0.00 3.03 0.00 | 3.03 0.00 0.00 | 0.68 0.00 0.00 |
| Xe4 | 0.00 -0.06 0.00 | 0.00 0.06 0.00 | 0.00 0.00 -0.01 | 0.00 0.00 0.00 | 0.00 0.00 0.00 | -0.06 0.00 0.00 |

They add this to e, in C/m²:

```
0.000  0.000  0.000  0.000  0.000  0.000
0.000  0.000  0.000  0.000  0.000  0.000
0.000  0.000  0.000  0.000  0.000  0.000
```

So the whole tensor is:

```
0.000  0.000  0.000  0.000  0.000  0.000
0.000  0.000  0.000  0.000  0.000  0.000
0.000  0.000  0.000  0.000  0.000  0.000
```

Its largest entry has a size of 0.00 ± 0.01 C/m². None of the tests changes it in these digits.

The same shifts lower the elastic constants by ΛᵀΦ⁻¹Λ/V, from a mean of 205.7 GPa for C₁₁, C₂₂ and C₃₃ with the atoms held to 76.4. At zero field, in GPa, they are:

```
111.3   60.8    3.9    0.5    0.0    0.0
 60.8  111.3    3.9   -0.5    0.0    0.0
  3.9    3.9    6.6    0.0    0.0    0.0
  0.5   -0.5    0.0    4.5    0.0    0.0
  0.0    0.0    0.0    0.0    4.5    0.5
  0.0    0.0    0.0    0.0    0.5   25.2
```

The response to a stress is d = e C⁻¹, in pC/N:

```
0.00  0.00  0.00  0.00  0.00  0.01
0.00  0.00  0.00  0.00  0.00  0.00
0.00  0.00  0.03  0.00  0.00  0.00
```

Over all directions, the largest longitudinal coefficient, the charge on two faces for a force across them, is 0.0 ± 0.1 pC/N, along (0.00, 0.00, 1.00). None of the tests changes it in these digits. The strained cells' mesh, cutoff and step weren't tested, and aren't in these error bars. In Kelvin's form, which doubles the shear constants, the lowest eigenvalue of the elastic constants is 6.4 GPa.

The log of the vibrations tells of the spins.

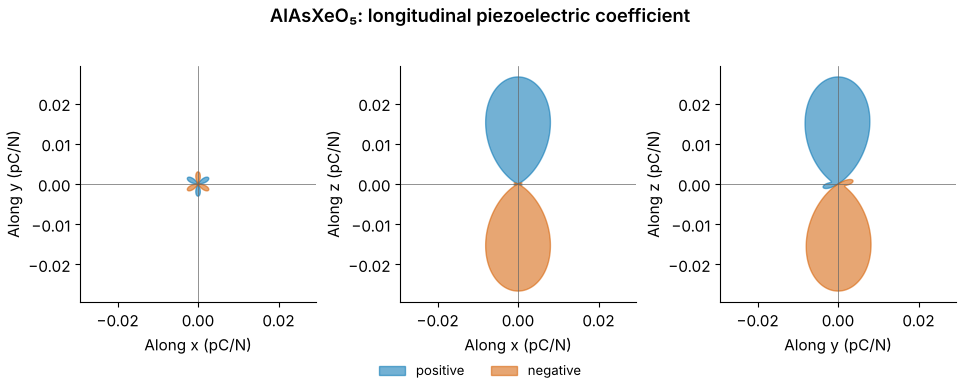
The longitudinal piezoelectric coefficient of polymorph S16 of AlAsXeO5 in the three Cartesian planes. The distance from the centre is its size along that direction, and the colour its sign. A plane that looks empty has almost none. Every lobe is smaller than the error bar of 0.1 pC/N, so the shape isn't resolved.

## Polarisation

The point group 3m is polar. A polarisation has a meaning only against a non-polar reference, and the nearest centrosymmetric arrangement that was found in this cell needs an atom to move by 1.55 Å, so none is given.

## Second harmonics

The second-harmonic coefficients weren't calculated, since third-order perturbation theory was used only without spin.

The error bars are numerical, and rounded up. They leave out the functional's own error, which is usually the larger, and all effects of temperature.

```
Our DFT code, r²SCAN+rVV10 with spin, the stress and forces of a strained cell: 32 atoms (P3m1 at rest), 6×6×1 k-points, 500 eV, 9 s (median of 12 runs) on one NVIDIA GB200 GPU
```

## Limits

All values are at 0 K, for a single domain.
